# Isotope shifts of the vibrations: MgGa2Ge20, polymorph F1

MgGa2Ge20 is treated as an alloy, with no charges.

The state of this polymorph that was run is F1-1.

The modes are from r²SCAN+rVV10, in our DFT code. The log of the vibrations tells of the occupations.

Changing an isotope changes the masses and leaves the force constants alone, so the shifts show which atoms each line belongs to. The dynamical matrix was built again from the force constants that were calculated for the vibrations at Γ, with each of the elements below in turn given another mass, and modes were paired by the overlap of their eigenvectors. A star marks a pair whose squared overlap is under 0.7, where the new mass mixes neighbouring modes and the shift means little. The masses are physical constants.

| Element | Usual mass (amu) | Substituted mass (amu) |
| --- | --- | --- |
| Mg | 24.305 | 25.983 |
| Ga | 69.723 | 70.925 |
| Ge | 72.630 | 75.921 |

| cm⁻¹ | Symmetry | Mg's share (%), and shift with ²⁶Mg (cm⁻¹) | Ga's share (%), and shift with ⁷¹Ga (cm⁻¹) | Ge's share (%), and shift with ⁷⁶Ge (cm⁻¹) |
| --- | --- | --- | --- | --- |
| 25.6 | E | 0, 0.00 | 2, 0.00 | 98, -0.55 |
| 26.0 | E | 3, -0.03 | 16, -0.04 | 81, -0.46 |
| 43.1 | E | 3, -0.04 | 13, -0.05 | 84, -0.80 |
| 45.4 | E | 0, 0.00 | 1, -0.01 | 99, -0.98 |
| 48.8 | A1 | 0, 0.00 | 4, -0.02 | 96, -1.03 |
| 49.9 | A1 | 3, -0.05 | 14, -0.06 | 83, -0.92 |
| 54.1 | E | 1, -0.02 | 4, -0.02 | 95, -1.13 |
| 57.1 | E | 0, 0.00 | 0, 0.00 | 99, -1.25 |
| 59.0 | E | 0, 0.00 | 0, 0.00 | 100, -1.29 |
| 61.5 | E | 0, 0.00 | 0, 0.00 | 100, -1.35 |
| 61.8 | E | 0, 0.00 | 0, 0.00 | 100, -1.35 |
| 75.7 | E | 0, 0.00 | 56, -0.36 | 44, -0.74 |
| 96.3 | A1 | 2, -0.06 | 5, -0.04 | 94, -1.98 |
| 97.0 | A1 | 0, 0.00 | 12, -0.10 | 88, -1.89 |
| 137.1 | A1 | 0, -0.01 | 2, -0.02 | 98, -2.96 |
| 137.6 | A1 | 0, 0.00 | 11, -0.13 | 89, -2.68 |
| 161.6 | A1 | 0, 0.00 | 1, -0.01 | 99, -3.51 |
| 170.4 | A1 | 2, -0.12 | 14, -0.21 | 84, -3.16 |
| 188.2 | A1 | 0, 0.00 | 17, -0.28 | 83, -3.45 |
| 198.5 | A1 | 9, -0.68 | 13, -0.23 | 78, -3.41 |
| 206.2 | E | 40, -2.92 | 45, -0.79 | 15, -0.69 |
| 214.2 | A1 | 0, 0.00 | 10, -0.18 | 90, -4.24 |
| 228.7 | A1 | 44, -3.61 | 2, -0.03 | 54, -2.78 |
| 246.0 | E | 0, 0.00 | 42, -0.87 | 58, -3.12 |
| 246.7 | A1 | 13, -0.93 | 2, -0.05 | 85, -4.62 |
| 249.2 | A1 | 0, 0.00 | 22, -0.48 | 78, -4.28 |
| 263.3 | A1 | 15, -1.13 | 14, -0.33 | 71, -4.26 |
| 266.0 | A1 | 0, -0.01 | 15, -0.33 | 85, -4.87 |
| 266.3 | E | 51, -4.25 | 10, -0.23 | 39, -2.23 |
| 276.1 | A1 | 9, -0.65 | 19, -0.43 | 73, -4.29 |
| 279.3 | E | 0, -0.02 | 0, 0.00 | 100, -6.10 |
| 279.4 | E | 0, 0.00 | 0, 0.00 | 100, -6.11 |
| 279.6 | E | 0, 0.00 | 0, 0.00 | 100, -6.13 |
| 279.7 | A1 | 0, -0.01 | 6, -0.14 | 94, -5.68 |
| 281.1 | E | 0, 0.00 | 0, 0.00 | 100, -6.16 |
| 281.7 | E | 0, 0.00 | 0, 0.00 | 100, -6.17 |
| 283.7 | E | 0, 0.00 | 0, 0.00 | 100, -6.21 |
| 285.9 | E | 0, 0.00 | 0, 0.00 | 100, -6.27 |
| 286.3 | A1 | 2, -0.14 | 7, -0.16 | 91, -5.54 |
| 288.8 | E | 0, 0.00 | 0, 0.00 | 100, -6.33 |
| 289.0 | A1 | 0, 0.00 | 1, -0.02 | 99, -6.26 |
| 290.8 | E | 0, 0.00 | 0, 0.00 | 100, -6.37 |
| 292.7 | A1 | 0, 0.00 | 0, -0.01 | 100, -6.38 |
| 293.6 | A1 | 0, 0.00 | 0, -0.01 | 100, -6.41 |

For a small change of mass, or a mode that the element dominates, and unless the mode mixes with a near one of its own symmetry, a shift is close to ω[√(1 − s(1 − m/m′)) − 1], where m and m′ are the two masses and s is the element's share of the kinetic energy. That is exact for a diatomic molecule, and for any mode to first order in the change of mass. For the mode at 294 cm⁻¹ (A1) with ⁷⁶Ge that is 293.6 × [√(1 − 0.997 × 0.0434) − 1] = -6.41 cm⁻¹, against -6.41 from the whole matrix. The shifts are harmonic, and leave out the change of volume and the disorder of a mixture of isotopes.

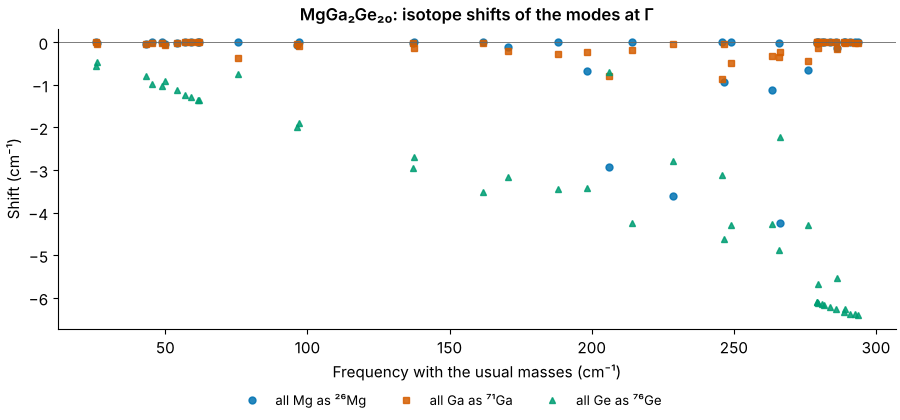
How far each real mode at Γ of polymorph F1 of MgGa2Ge20 moves when all atoms of one element are given another isotope's mass.
